# Photoelasticity: TiBe2Se3O10, polymorph S1

The nominal charges in TiBe2Se3O10 are Ti +4, Be +2, Se +4 and O -2.

The modes are from r²SCAN+rVV10, and the response to a field from r²SCAN, in our DFT code.

A strain changes the refractive indices. The photoelastic tensor p is the slope of the inverse of ε∞ against the strain.

The relaxed cell was strained in each of the six ways, in both senses, with the atoms held at their fractional places. The stress in GPa, positive in tension, and the forces in eV/Å are from r²SCAN+rVV10 on a mesh of 6×5×4 k-points. ε∞ is from r²SCAN on a mesh of 5×3×3. Shears are engineering strains, and tensors are listed as xx, yy, zz, yz, xz and xy. Our DFT code returned:

```
strain xx +1%
stress 2.5807 0.8793 0.9378 0.0688 0.0134 0.1899
ε∞ 3.438713 3.238558 3.339396 0.046124 -0.088818 -0.080634
Be1 0.04735 -0.03625 -0.05052
Be2 -0.00216 -0.02735 0.03024
O1 -0.15068 -0.08358 -0.10100
O2 0.01390 -0.07147 0.01939
O3 0.06667 -0.02421 0.01638
O4 -0.40453 -0.10462 0.05454
O5 -0.01952 0.03509 0.05225
O6 0.15967 0.10299 -0.00404
O7 0.04162 -0.05871 -0.02505
O8 -0.07930 -0.10602 0.04664
O9 -0.10619 -0.06825 -0.03341
O10 0.01794 -0.09052 0.03085
Ti1 0.08631 0.05079 0.12226
Se1 0.41231 0.21687 0.07834
Se2 -0.23814 0.04308 -0.17744
Se3 0.15472 0.22217 -0.05941

strain xx -1%
stress -2.7321 -0.9424 -0.9944 -0.0776 -0.0139 -0.2176
ε∞ 3.393263 3.246212 3.344973 0.047379 -0.095539 -0.076453
Be1 -0.06441 0.03890 0.05534
Be2 0.00060 0.02886 -0.03530
O1 0.15280 0.08461 0.10778
O2 -0.01177 0.07278 -0.01910
O3 -0.06796 0.02686 -0.01837
O4 0.44622 0.11964 -0.06034
O5 0.02069 -0.03784 -0.05533
O6 -0.17691 -0.11131 -0.00295
O7 -0.04208 0.05960 0.02551
O8 0.07809 0.10618 -0.04846
O9 0.12205 0.06794 0.03106
O10 -0.02027 0.09430 -0.02877
Ti1 -0.08122 -0.04698 -0.12698
Se1 -0.45301 -0.23545 -0.07560
Se2 0.25462 -0.03836 0.19071
Se3 -0.15748 -0.22974 0.06083

strain yy +1%
stress 0.8822 2.3201 0.9128 0.0532 -0.1394 0.0072
ε∞ 3.412660 3.248465 3.337062 0.049327 -0.092446 -0.079411
Be1 -0.02955 0.01231 0.04580
Be2 -0.02718 0.04645 0.01687
O1 -0.08720 -0.06380 -0.07033
O2 0.04478 -0.10752 0.04700
O3 0.04015 0.04856 -0.06142
O4 -0.06838 -0.01520 0.01554
O5 0.03038 -0.03137 0.02029
O6 0.02428 0.04564 0.00818
O7 0.06046 -0.20396 -0.12428
O8 -0.16525 -0.26081 0.08285
O9 0.08305 -0.21678 -0.12624
O10 0.00195 -0.19854 0.03256
Ti1 0.10758 0.25777 -0.15281
Se1 -0.00124 0.12048 0.22242
Se2 -0.07287 0.27026 0.04618
Se3 0.05900 0.29651 -0.00259

strain yy -1%
stress -0.9394 -2.4539 -0.9663 -0.0566 0.1600 -0.0007
ε∞ 3.418723 3.236658 3.347377 0.044010 -0.092021 -0.077712
Be1 0.03263 -0.02262 -0.04759
Be2 0.03409 -0.05227 -0.01911
O1 0.08753 0.05747 0.07340
O2 -0.04639 0.10782 -0.05171
O3 -0.04166 -0.04443 0.06843
O4 0.06988 0.01443 -0.01658
O5 -0.03639 0.03832 -0.01841
O6 -0.02404 -0.04518 -0.00904
O7 -0.06533 0.21075 0.13326
O8 0.17748 0.27149 -0.09117
O9 -0.09157 0.22958 0.13426
O10 -0.00129 0.20257 -0.03440
Ti1 -0.11605 -0.26279 0.16345
Se1 0.00581 -0.12423 -0.23483
Se2 0.07465 -0.28046 -0.05194
Se3 -0.05939 -0.30047 0.00200

strain zz +1%
stress 0.9367 0.9077 2.3594 0.0492 -0.1525 0.0213
ε∞ 3.414922 3.239458 3.355882 0.048822 -0.097715 -0.079153
Be1 -0.03757 -0.03665 0.02725
Be2 0.01890 0.01900 -0.06475
O1 -0.08514 -0.08777 -0.16115
O2 0.01225 -0.02260 0.05488
O3 0.05796 0.06607 -0.08665
O4 0.01429 0.03522 0.11844
O5 -0.06073 0.01008 0.16486
O6 0.01433 0.07578 -0.07400
O7 0.03569 -0.12738 0.03363
O8 -0.02553 -0.03381 -0.09524
O9 0.02615 -0.08031 -0.09771
O10 -0.01546 -0.11891 0.11394
Ti1 0.00771 0.03653 0.02911
Se1 -0.01734 -0.02454 0.31604
Se2 -0.09868 0.17405 -0.13824
Se3 0.15314 0.11522 -0.14040

strain zz -1%
stress -0.9956 -0.9717 -2.4879 -0.0442 0.1619 -0.0251
ε∞ 3.416565 3.245275 3.328872 0.044813 -0.086756 -0.077929
Be1 0.04271 0.04446 -0.03020
Be2 -0.02626 -0.02031 0.07811
O1 0.08688 0.09013 0.16523
O2 -0.00752 0.01979 -0.05248
O3 -0.06265 -0.07438 0.08244
O4 -0.01723 -0.03813 -0.12717
O5 0.06886 -0.01458 -0.17692
O6 -0.00859 -0.08018 0.08454
O7 -0.03531 0.13307 -0.04746
O8 0.02253 0.02805 0.10618
O9 -0.02821 0.08179 0.10013
O10 0.02042 0.12643 -0.12388
Ti1 -0.00580 -0.02690 -0.02443
Se1 0.01756 0.03004 -0.32656
Se2 0.09686 -0.18457 0.14388
Se3 -0.16428 -0.11472 0.14858

strain yz +2%
stress 0.1092 0.0476 0.0369 2.0124 0.1199 -0.3037
ε∞ 3.418167 3.240535 3.348171 0.064210 -0.086303 -0.074369
Be1 0.02609 0.05256 -0.18635
Be2 0.02408 -0.02467 -0.00836
O1 -0.17169 -0.18452 -0.16102
O2 -0.04588 0.07871 -0.04399
O3 0.04676 -0.18679 0.12582
O4 0.07278 0.09540 0.06727
O5 -0.02237 0.10181 0.05972
O6 0.05404 0.01707 0.07038
O7 0.11144 -0.21739 -0.27706
O8 0.06580 0.06467 -0.00735
O9 0.06770 -0.20030 -0.14676
O10 0.10383 0.13849 -0.22587
Ti1 -0.20266 -0.28004 0.15673
Se1 -0.15739 0.45970 -0.04704
Se2 -0.23295 0.08401 0.39938
Se3 0.26039 0.00127 0.22451

strain yz -2%
stress -0.1836 -0.1720 -0.1497 -2.0257 -0.0872 0.3021
ε∞ 3.413782 3.246189 3.337093 0.029341 -0.098070 -0.082799
Be1 -0.01802 -0.04486 0.18247
Be2 -0.02327 0.02270 0.00310
O1 0.18490 0.19216 0.17506
O2 0.04239 -0.07788 0.03621
O3 -0.05052 0.16310 -0.10191
O4 -0.07484 -0.09932 -0.07408
O5 0.02119 -0.09827 -0.06169
O6 -0.05774 -0.02296 -0.07198
O7 -0.12189 0.24791 0.29975
O8 -0.05880 -0.05358 0.01172
O9 -0.08133 0.21886 0.16282
O10 -0.09598 -0.12467 0.21070
Ti1 0.19579 0.27678 -0.15356
Se1 0.16768 -0.46332 0.00704
Se2 0.23908 -0.11952 -0.39742
Se3 -0.26865 -0.01710 -0.22822

strain xz +2%
stress -0.0325 -0.3393 -0.3686 0.0959 2.3000 0.1992
ε∞ 3.418210 3.239405 3.329260 0.046439 -0.064491 -0.078865
Be1 -0.08334 -0.05813 -0.11940
Be2 0.07265 0.09869 0.09954
O1 -0.21417 -0.19470 -0.18805
O2 0.05191 -0.09734 -0.03465
O3 0.02038 0.05727 0.12087
O4 0.19051 0.07102 0.00069
O5 0.12068 -0.03737 -0.13916
O6 0.06152 0.17449 0.01243
O7 -0.02904 0.11264 0.06131
O8 0.04619 0.14542 -0.06523
O9 -0.11738 0.10964 0.06368
O10 0.02121 0.18922 -0.09966
Ti1 0.22876 -0.35638 0.07206
Se1 0.21251 -0.17281 0.01217
Se2 -0.41053 -0.37475 -0.15695
Se3 -0.17187 0.33309 0.36038

strain xz -2%
stress -0.0878 0.2588 0.2603 -0.1110 -2.3024 -0.2057
ε∞ 3.415308 3.246303 3.356958 0.047221 -0.120113 -0.078199
Be1 0.08388 0.06448 0.12347
Be2 -0.08246 -0.09652 -0.10494
O1 0.22949 0.20520 0.20095
O2 -0.04505 0.10005 0.03619
O3 -0.02802 -0.06009 -0.12887
O4 -0.19180 -0.07621 -0.00576
O5 -0.10211 0.02954 0.11588
O6 -0.07569 -0.19099 -0.00567
O7 0.02894 -0.10522 -0.06011
O8 -0.04590 -0.14247 0.06648
O9 0.11645 -0.10085 -0.06341
O10 -0.02552 -0.17250 0.09343
Ti1 -0.22683 0.36084 -0.09255
Se1 -0.20696 0.16571 -0.01443
Se2 0.42810 0.36547 0.18046
Se3 0.14345 -0.34644 -0.34110

strain xy +2%
stress 0.3444 -0.0501 0.0122 -0.3081 0.2063 2.1600
ε∞ 3.425442 3.250702 3.347046 0.044217 -0.095785 -0.053702
Be1 -0.08995 -0.09117 0.00479
Be2 -0.07812 -0.09271 0.06127
O1 -0.13523 -0.16580 -0.16898
O2 -0.17850 0.11544 -0.12952
O3 -0.05568 0.07985 0.00846
O4 -0.17732 -0.14309 0.03648
O5 0.06098 0.08594 -0.05105
O6 0.17994 0.08000 0.12952
O7 -0.12504 0.13181 0.11329
O8 -0.17148 -0.28944 0.07617
O9 -0.18477 0.16941 0.09690
O10 -0.23514 -0.02441 0.15426
Ti1 0.12272 0.26363 -0.18927
Se1 0.44675 0.02120 -0.16780
Se2 0.12066 -0.22125 -0.32751
Se3 0.50014 0.08057 0.35300

strain xy -2%
stress -0.4693 -0.0664 -0.0803 0.2975 -0.1981 -2.1676
ε∞ 3.407897 3.235820 3.338143 0.049325 -0.088757 -0.103059
Be1 0.09363 0.09021 -0.00396
Be2 0.08916 0.09302 -0.06663
O1 0.14818 0.17264 0.18707
O2 0.16553 -0.10218 0.11869
O3 0.04610 -0.07309 -0.00977
O4 0.20080 0.14939 -0.04241
O5 -0.07267 -0.09261 0.05610
O6 -0.19045 -0.08359 -0.12993
O7 0.12279 -0.12158 -0.10389
O8 0.18352 0.31421 -0.08779
O9 0.18026 -0.16046 -0.08764
O10 0.23432 0.03407 -0.15926
Ti1 -0.12177 -0.26821 0.19951
Se1 -0.46419 -0.03833 0.16098
Se2 -0.11407 0.20482 0.32648
Se3 -0.50117 -0.11832 -0.35754
```

For the strain xx, ε∞ xx has the slope (3.438713 − 3.393263)/0.02 = 2.2725. The slope of the inverse is −ε∞⁻¹ (slope) ε∞⁻¹. Here and for the indices, ε∞ is the unstrained one of the permittivity's run, from a mesh of 5×3×3, whose xx, yy, zz, yz, xz and xy are 3.4172, 3.2455, 3.3437, 0.0473, -0.0919, -0.0775. With the light's pairs xx, yy, zz, yz, xz and xy as rows and the strains as columns, and averaged over the symmetry, p with the atoms held is:

```
-0.196   0.026   0.010  -0.012  -0.013  -0.042
 0.037  -0.055   0.028   0.015   0.017  -0.041
 0.023   0.047  -0.118  -0.024   0.055  -0.019
 0.005  -0.024  -0.016  -0.081  -0.002   0.010
-0.034   0.003   0.045  -0.028  -0.121   0.016
 0.016   0.006   0.005  -0.021   0.003  -0.113
```

The strain's forces shift the atoms by the inverse of the force constants times those forces, and the Raman tensors turn the shifts into a further change of ε∞, 4π/V times their product. That adds:

```
 0.261   0.190   0.158   0.009   0.031   0.044
 0.221   0.370   0.228  -0.006  -0.022   0.020
 0.204   0.230   0.279   0.007  -0.044  -0.008
 0.012   0.018   0.010   0.092  -0.017  -0.011
 0.022   0.007  -0.028   0.010   0.076   0.001
-0.005  -0.019  -0.061   0.000   0.021   0.078
```

So the whole tensor is:

```
 0.066   0.216   0.168  -0.002   0.018   0.002
 0.258   0.315   0.257   0.009  -0.005  -0.021
 0.227   0.277   0.161  -0.017   0.012  -0.027
 0.017  -0.006  -0.006   0.011  -0.019  -0.001
-0.012   0.010   0.017  -0.018  -0.044   0.016
 0.011  -0.012  -0.056  -0.021   0.024  -0.035
```

The strain xx was repeated from a mesh of 6×5×4, which returned these values of ε∞ for its two senses:

```
3.440482 3.241774 3.340975 0.046680 -0.088595 -0.079685
3.395030 3.249398 3.346513 0.047943 -0.095335 -0.075524
```

Its largest entry is p₂₂ = 0.315. The tests of the frequencies move the ions' part by up to 0.0013, and the Raman tensors' error by up to 0.0079. That repeat moves its column by up to 0.0002. In quadrature, and rounded up, that is ±0.009. The cutoff and the size of the strains weren't tested.

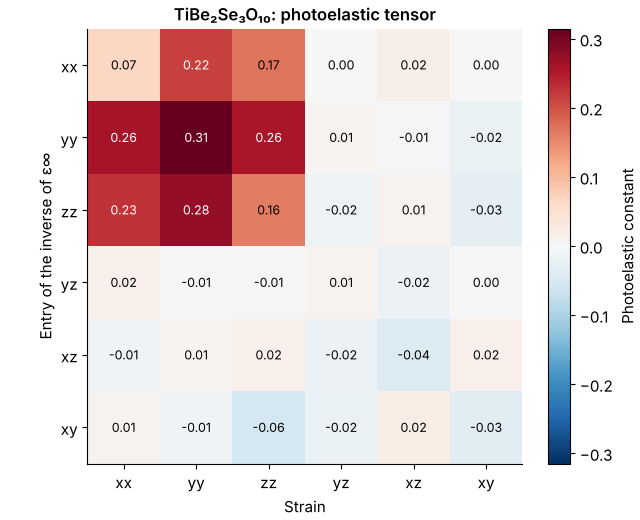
The photoelastic constants of polymorph S1 of TiBe2Se3O10, with the atoms free: the change of each entry of the inverse of ε∞ for each strain.

The same stresses and forces give the elastic constants in GPa, with the atoms free:

```
105.6   19.1   19.7   -0.7  -10.2   -2.3
 19.1   96.6   20.3   -0.1   -3.5   -6.9
 19.7   20.3   84.8   11.9  -23.4    3.1
 -0.7   -0.1   11.9   30.3    1.2   -5.1
-10.2   -3.5  -23.4    1.2   22.9    3.2
 -2.3   -6.9    3.1   -5.1    3.2   33.9
```

Their inverse gives the strains for a pressure of 1 GPa as -0.7358, -0.6209, -1.5406, 0.7120, -2.0691, 0.2708%. Through p, ε∞ then changes by 0.05664, 0.08100 and 0.07080 along x, y and z, and over 2n that is 0.01532, 0.02248 and 0.01936 in the index for each GPa.

Sound bends light in proportion to n⁶p²/ρv³. The density ρ is 3634 kg/m³, and the speed v of a compression along each axis, taken as √(C/ρ) with that axis's own constant, is 5392, 5156 and 4831 m/s. With the light's polarisation as rows and the sound's direction as columns, the figures in 10⁻¹⁵ s³/kg are:

```
0.30  3.74  2.75
4.01  6.80  5.50
3.38  5.78  2.37
```

That leaves out the coupling to shear waves along an axis of low symmetry.

The error bars are numerical, and rounded up. They leave out the functional's own error, which is usually the larger, and all effects of temperature.

```
Our DFT code, r²SCAN+rVV10, the stress and forces of a strained cell: 16 atoms (P1 at rest), 6×5×4 k-points, 500 eV, 7 s (median of 12 runs) on one NVIDIA H100 GPU
Our DFT code, r²SCAN, ε∞ of a strained cell: 16 atoms (P1 at rest), 5×3×3 k-points, 500 eV, 21 s (median of 12 runs) on one NVIDIA H100 GPU
Our DFT code, r²SCAN, ε∞ of a strained cell, from a finer mesh: 16 atoms (P1 at rest), 6×5×4 k-points, 500 eV, 53 s (median of 2 runs) on one NVIDIA H100 GPU
```
